# Infrared spectrum and reflectivity: Mg5V4SeS12, polymorph S721

The nominal charges in Mg5V4SeS12 are Mg +2, V +4, Se -2 and S -2.

## The lines

A vibration absorbs infrared light if it moves charge. Its dipole p is the sum over the atoms of the Born charge times the mass-weighted eigenvector over the root of the mass. The modes are from r²SCAN+rVV10 with a Hubbard U of 4.3 eV on V and the Born charges from HSE06, both in our DFT code. A line's strength, averaged over directions, is 974.88 |p|² in km/mol of cells, with p in e/√amu. For the strongest, at 262 cm⁻¹ (A), that is 974.88 × 1.15698 = 1127.9 km/mol, and the cell holds one formula unit.

The log of the vibrations tells of the spins and the U.

| cm⁻¹ | µm | Symmetry | Strength (km/mol per formula unit) | Share of all (%) | Share along x, y, z (%) | Kinetic energy and motion |
| --- | --- | --- | --- | --- | --- | --- |
| 75.2 | 133.1 | A | 39.4 | 0.3 | 99 0 1 | Se 38%, S 35%, Mg 19% |
| 85.9 | 116.4 | A | 24.6 | 0.2 | 2 48 49 | S 35%, Se 24%, Mg 21% |
| 96.9 | 103.2 | A | 166 | 1.5 | 6 70 24 | Se 47%, S 32% |
| 99.2 | 100.8 | A | 71.7 | 0.6 | 22 33 46 | S 37%, Mg 24%, Se 21% |
| 106.3 | 94.1 | A | 74.8 | 0.7 | 86 13 1 | Mg 38%, S 37% |
| 115.1 | 86.9 | A | 261 | 2.3 | 67 32 0 | S 44%, Mg 31%, V 22% |
| 116.2 | 86.0 | A | 4.58 | 0.0 | 2 58 40 | S 46%, Se 18%, Mg 18% |
| 124.1 | 80.6 | A | 4.33 | 0.0 | 40 20 40 | V 37%, S 36%, Mg 23% |
| 127.1 | 78.7 | A | 210 | 1.9 | 17 78 5 | S 47%, V 30%, Mg 23% |
| 129.5 | 77.2 | A | 128 | 1.1 | 0 88 12 | S 43%, Mg 28%, V 26% |
| 139.6 | 71.6 | A | 33.2 | 0.3 | 12 73 15 | S 51%, V 39% |
| 142.7 | 70.1 | A | 161 | 1.4 | 4 42 54 | S 49%, V 33% |
| 146.0 | 68.5 | A | 28.6 | 0.3 | 8 64 28 | S 42%, V 37%, Mg 20% |
| 154.0 | 64.9 | A | 126 | 1.1 | 0 2 98 | Mg 61%, S 27% |
| 162.4 | 61.6 | A | 52.5 | 0.5 | 33 36 31 | Mg 39%, S 30%, V 27% |
| 166.9 | 59.9 | A | 94.2 | 0.8 | 41 13 46 | Mg 47%, V 27%, S 24% |
| 171.9 | 58.2 | A | 51.5 | 0.5 | 89 6 5 | Mg 45%, S 33% |
| 173.7 | 57.6 | A | 17.1 | 0.2 | 57 35 8 | S 60%, Mg 21%, V 16% |
| 178.0 | 56.2 | A | 8.36 | 0.1 | 2 35 63 | S 53%, Mg 25%, V 17% |
| 182.7 | 54.7 | A | 28.6 | 0.3 | 53 20 27 | S 45%, V 26%, Mg 24% |
| 187.0 | 53.5 | A | 95.5 | 0.8 | 98 2 0 | Mg 54%, S 32% |
| 188.0 | 53.2 | A | 35.6 | 0.3 | 65 7 27 | Mg 47%, S 39% |
| 191.9 | 52.1 | A | 97.6 | 0.9 | 1 92 7 | Mg 50%, S 36% |
| 199.2 | 50.2 | A | 48.1 | 0.4 | 79 14 7 | S 52%, Mg 33% |
| 206.8 | 48.3 | A | 44.4 | 0.4 | 1 70 28 | S 50%, Mg 45% |
| 207.8 | 48.1 | A | 67.5 | 0.6 | 63 36 0 | S 80%, Mg 16% |
| 214.5 | 46.6 | A | 29.9 | 0.3 | 19 11 70 | S 53%, Mg 37% |
| 219.1 | 45.6 | A | 17.4 | 0.2 | 43 57 0 | S 88%; stretches V–S |
| 226.0 | 44.3 | A | 60.6 | 0.5 | 88 9 3 | S 89%; stretches V–S |
| 230.1 | 43.5 | A | 56.0 | 0.5 | 8 80 11 | S 77%, Mg 17% |
| 236.5 | 42.3 | A | 121 | 1.1 | 0 8 92 | S 80%, Mg 17% |
| 239.3 | 41.8 | A | 209 | 1.9 | 92 8 1 | S 88%; stretches V–S |
| 241.0 | 41.5 | A | 122 | 1.1 | 13 83 3 | S 46%, Mg 44% |
| 246.4 | 40.6 | A | 45.2 | 0.4 | 12 34 55 | S 72%, Mg 21% |
| 252.2 | 39.7 | A | 386 | 3.4 | 13 31 56 | S 57%, Mg 25%, V 17%; stretches V–S |
| 257.3 | 38.9 | A | 340 | 3.0 | 22 5 73 | S 45%, Mg 37%, V 17%; stretches V–S |
| 257.7 | 38.8 | A | 421 | 3.7 | 94 4 2 | S 53%, V 25%, Mg 21%; stretches V–S |
| 261.7 | 38.2 | A | 1128 | 10.0 | 97 3 0 | S 54%, V 44%; stretches V–S |
| 263.3 | 38.0 | A | 536 | 4.8 | 8 91 0 | S 58%, Mg 22%, V 18%; stretches V–S |
| 273.8 | 36.5 | A | 249 | 2.2 | 30 70 0 | S 66%, Mg 23% |
| 278.6 | 35.9 | A | 145 | 1.3 | 41 15 44 | S 82%; stretches V–S |
| 281.8 | 35.5 | A | 60.7 | 0.5 | 16 80 4 | S 63%, V 34%; stretches V–S |
| 287.5 | 34.8 | A | 8.47 | 0.1 | 0 9 91 | S 78%; stretches V–S |
| 290.5 | 34.4 | A | 155 | 1.4 | 94 1 6 | S 68%, Mg 21% |
| 292.0 | 34.2 | A | 25.6 | 0.2 | 68 8 24 | S 70%, V 17%; stretches V–S |
| 294.6 | 33.9 | A | 822 | 7.3 | 98 0 2 | S 65%, Mg 19%, V 16%; stretches V–S |
| 299.1 | 33.4 | A | 132 | 1.2 | 90 9 1 | S 76%, V 20%; stretches V–S |
| 300.0 | 33.3 | A | 175 | 1.6 | 52 44 3 | S 59%, V 26%; stretches V–S |
| 306.2 | 32.7 | A | 613 | 5.5 | 0 76 24 | S 59%, Mg 36% |
| 309.8 | 32.3 | A | 221 | 2.0 | 1 86 13 | S 67%, V 16%; stretches V–S |
| 311.4 | 32.1 | A | 528 | 4.7 | 59 1 40 | S 70% |
| 315.9 | 31.7 | A | 93.2 | 0.8 | 24 28 48 | S 69%, Mg 26% |
| 320.5 | 31.2 | A | 232 | 2.1 | 82 6 13 | S 63% |
| 325.2 | 30.8 | A | 126 | 1.1 | 32 20 47 | S 59%, V 27%; stretches V–S |
| 328.7 | 30.4 | A | 688 | 6.1 | 81 4 14 | S 62%, V 27%; stretches V–S |
| 331.8 | 30.1 | A | 574 | 5.1 | 0 13 87 | S 51%, V 26%, Mg 23%; stretches V–S |
| 339.8 | 29.4 | A | 92.4 | 0.8 | 0 96 4 | V 47%, S 36%, Mg 17%; stretches V–S |
| 343.8 | 29.1 | A | 57.4 | 0.5 | 61 15 23 | S 52%, Mg 27%, V 18% |
| 352.8 | 28.3 | A | 133 | 1.2 | 1 45 54 | S 62%, V 28%; stretches V–S |
| 356.9 | 28.0 | A | 58.9 | 0.5 | 2 27 71 | S 73%, Mg 15% |
| 360.8 | 27.7 | A | 193 | 1.7 | 1 9 91 | S 54%, V 27%, Mg 17%; stretches V–S |
| 380.2 | 26.3 | A | 123 | 1.1 | 4 45 51 | S 50%, V 42%; stretches V–S |
| 397.1 | 25.2 | A | 300 | 2.7 | 0 34 66 | Mg 50%, S 44% |

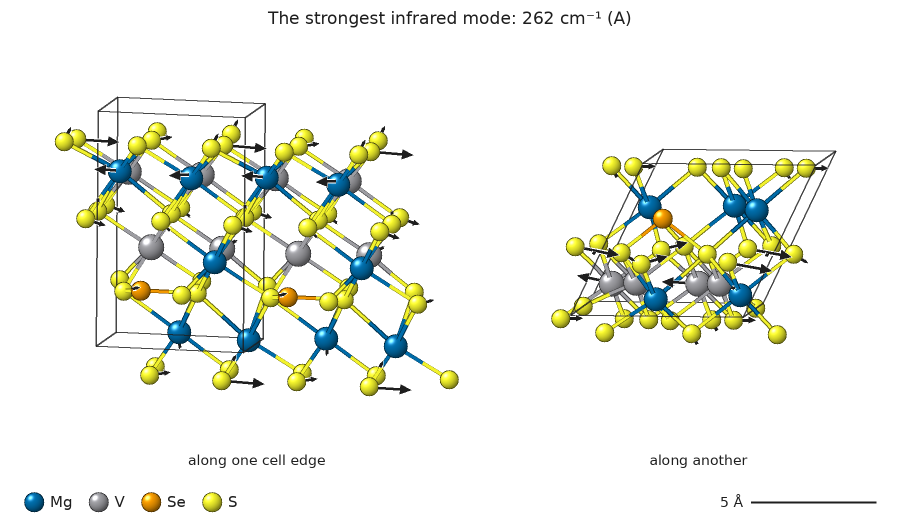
The strongest infrared mode of polymorph S721 of Mg5V4SeS12, at 262 cm⁻¹ (A). Its kinetic energy and motion: S 54%, V 44%; stretches V–S. The arrows give the atoms' displacements, much enlarged and seen along two edges of the cell. Those under 15% of the largest are left out.

## The spectrum

A line's oscillator tensor is S(αβ) = 4π(e²/4πε₀) p(α) p(β)/V, with e²/4πε₀ = 14.400 eV Å and V = 428.01 Å³, times 521.47² to put it in cm⁻². With ε∞, from the permittivity's run, in the last row:

| cm⁻¹ | S xx | yy | zz | yz | xz | xy |
| --- | --- | --- | --- | --- | --- | --- |
| 75.2 | 4602 | 7 | 34 | -15 | -397 | 177 |
| 85.9 | 71 | 1397 | 1429 | 1413 | 319 | 315 |
| 96.9 | 1078 | 13758 | 4743 | -8078 | -2262 | 3852 |
| 99.2 | 1823 | 2752 | 3886 | 3270 | 2662 | 2240 |
| 106.3 | 7603 | 1167 | 56 | 255 | -651 | -2979 |
| 115.1 | 20687 | 9987 | 98 | -987 | 1421 | -14373 |
| 116.2 | 13 | 311 | 216 | -259 | 53 | -64 |
| 124.1 | 204 | 100 | 207 | -144 | -205 | 143 |
| 127.1 | 4292 | 19214 | 1283 | -4964 | -2346 | 9082 |
| 129.5 | 11 | 13191 | 1843 | -4931 | 140 | -376 |
| 139.6 | 453 | 2862 | 598 | -1308 | -520 | 1138 |
| 142.7 | 785 | 7999 | 10199 | 9032 | 2829 | 2505 |
| 146.0 | 275 | 2138 | 953 | -1428 | 512 | -767 |
| 154.0 | 26 | 327 | 14478 | 2175 | 611 | 92 |
| 162.4 | 2050 | 2238 | 1901 | 2062 | 1974 | 2142 |
| 166.9 | 4555 | 1461 | 5093 | 2728 | -4816 | -2579 |
| 171.9 | 5383 | 392 | 300 | -343 | -1272 | 1453 |
| 173.7 | 1153 | 708 | 157 | -333 | 425 | -904 |
| 178.0 | 21 | 343 | 622 | -462 | 116 | -86 |
| 182.7 | 1798 | 667 | 903 | -776 | -1274 | 1095 |
| 187.0 | 11020 | 239 | 0 | -5 | -36 | 1624 |
| 188.0 | 2751 | 296 | 1155 | 585 | 1782 | 903 |
| 191.9 | 117 | 10556 | 839 | -2977 | 313 | -1110 |
| 199.2 | 4458 | 789 | 424 | 578 | -1374 | -1875 |
| 206.8 | 77 | 3684 | 1472 | 2329 | -337 | -533 |
| 207.8 | 5042 | 2885 | 29 | -291 | -385 | 3814 |
| 214.5 | 667 | 376 | 2486 | -967 | -1288 | 501 |
| 219.1 | 887 | 1161 | 6 | 82 | 72 | 1015 |
| 226.0 | 6310 | 633 | 202 | 358 | 1130 | 1999 |
| 230.1 | 560 | 5309 | 736 | -1977 | 642 | -1724 |
| 236.5 | 33 | 1085 | 13112 | -3771 | -662 | 190 |
| 239.3 | 22609 | 1875 | 132 | -498 | 1730 | -6511 |
| 241.0 | 1901 | 11965 | 488 | 2415 | 963 | 4769 |
| 246.4 | 622 | 1794 | 2913 | 2286 | -1346 | -1056 |
| 252.2 | 5949 | 13933 | 25659 | -18908 | -12355 | 9104 |
| 257.3 | 9028 | 1845 | 29268 | -7349 | 16256 | -4082 |
| 257.7 | 46591 | 1819 | 1207 | 1481 | 7498 | 9205 |
| 261.7 | 128756 | 4251 | 6 | 156 | -860 | -23396 |
| 263.3 | 5328 | 57797 | 67 | 1973 | 599 | 17548 |
| 273.8 | 8757 | 20630 | 8 | 417 | -272 | -13441 |
| 278.6 | 7087 | 2515 | 7484 | 4339 | 7283 | 4222 |
| 281.8 | 1119 | 5753 | 288 | 1286 | 567 | 2537 |
| 287.5 | 1 | 92 | 906 | -289 | -24 | 8 |
| 290.5 | 17120 | 132 | 1006 | -364 | 4150 | -1504 |
| 292.0 | 2067 | 237 | 718 | 412 | -1218 | -699 |
| 294.6 | 95000 | 389 | 1538 | 773 | -12088 | -6077 |
| 299.1 | 14022 | 1426 | 89 | -356 | 1117 | -4472 |
| 300.0 | 10732 | 9147 | 721 | 2567 | 2781 | 9908 |
| 306.2 | 177 | 54834 | 17293 | -30794 | -1751 | 3118 |
| 309.8 | 238 | 22374 | 3416 | -8742 | -902 | 2308 |
| 311.4 | 36446 | 849 | 24966 | -4603 | 30165 | -5561 |
| 315.9 | 2627 | 3092 | 5272 | -4038 | -3722 | 2850 |
| 320.5 | 22358 | 1552 | 3506 | 2332 | -8853 | -5890 |
| 325.2 | 4827 | 2979 | 7056 | 4585 | 5836 | 3792 |
| 328.7 | 66000 | 3585 | 11602 | 6450 | -27671 | -15383 |
| 331.8 | 9 | 9031 | 58596 | 23004 | -736 | -289 |
| 339.8 | 20 | 10440 | 431 | -2121 | -94 | 463 |
| 343.8 | 4163 | 1031 | 1577 | 1275 | 2562 | 2072 |
| 352.8 | 224 | 7000 | 8416 | -7675 | -1372 | 1251 |
| 356.9 | 127 | 1886 | 4931 | 3050 | 793 | 490 |
| 360.8 | 142 | 1946 | 20625 | -6336 | 1710 | -525 |
| 380.2 | 631 | 6491 | 7400 | 6931 | 2160 | 2023 |
| 397.1 | 8 | 11981 | 23340 | 16722 | -437 | -313 |
| ε∞ | 8.128 | 6.946 | 5.592 | 0.024 | 0.031 | -0.128 |

Each line is a damped oscillator, which adds S/(ω₀² − ω² − iγω) to ε∞. A harmonic calculation gives no γ, so for drawing and tabulating the curves it is set to 3 cm⁻¹ plus 2% of ω₀, which is a setting and not a result. The peaks' heights rest on that, and their areas don't. With the complex index N = √ε, the reflectivity at normal incidence is |(N − 1)/(N + 1)|² and the absorption coefficient is 4πω Im N, with ω in cm⁻¹. Where a line is strong enough for its longitudinal frequency to lie well above it compared with the damping, the real part of the permittivity along its polarisation is negative over much of the range between the two, so light of that polarisation is strongly reflected there (a reststrahlen band), with a peak reflectivity that depends on the assumed damping. The permittivity has off-diagonal entries, which mix the polarisations, so these curves from its diagonal are approximate.

| cm⁻¹ | ε xx (real, imaginary) | ε yy (real, imaginary) | ε zz (real, imaginary) | Reflectivity along x, y, z (%) | Mean absorption (cm⁻¹) |
| --- | --- | --- | --- | --- | --- |
| 5 | 19.64, 0.01 | 16.52, 0.01 | 11.67, 0.01 | 39.9 36.6 29.9 | 0.0910 |
| 10 | 19.67, 0.03 | 16.56, 0.03 | 11.69, 0.01 | 39.9 36.7 30.0 | 0.368 |
| 15 | 19.74, 0.04 | 16.62, 0.04 | 11.72, 0.02 | 40.0 36.7 30.0 | 0.842 |
| 20 | 19.83, 0.06 | 16.71, 0.06 | 11.77, 0.03 | 40.1 36.8 30.1 | 1.54 |
| 25 | 19.95, 0.08 | 16.83, 0.08 | 11.83, 0.04 | 40.2 37.0 30.2 | 2.48 |
| 30 | 20.11, 0.10 | 16.99, 0.10 | 11.90, 0.05 | 40.4 37.2 30.3 | 3.73 |
| 35 | 20.32, 0.12 | 17.18, 0.12 | 11.99, 0.06 | 40.6 37.4 30.5 | 5.35 |
| 40 | 20.57, 0.16 | 17.41, 0.14 | 12.11, 0.07 | 40.8 37.6 30.6 | 7.47 |
| 45 | 20.89, 0.20 | 17.70, 0.17 | 12.25, 0.09 | 41.1 37.9 30.9 | 10.3 |
| 50 | 21.31, 0.25 | 18.06, 0.21 | 12.42, 0.11 | 41.5 38.3 31.1 | 14.1 |
| 55 | 21.87, 0.34 | 18.49, 0.26 | 12.63, 0.13 | 41.9 38.8 31.5 | 19.7 |
| 60 | 22.67, 0.50 | 19.03, 0.33 | 12.90, 0.17 | 42.6 39.3 31.9 | 28.6 |
| 65 | 23.96, 0.90 | 19.73, 0.43 | 13.25, 0.22 | 43.7 40.0 32.4 | 46.2 |
| 70 | 26.59, 2.52 | 20.66, 0.58 | 13.73, 0.31 | 45.7 40.9 33.1 | 103 |
| 75 | 22.95, 13.98 | 21.96, 0.86 | 14.38, 0.56 | 47.3 42.0 34.0 | 492 |
| 80 | 17.89, 2.96 | 24.00, 1.51 | 15.49, 0.95 | 38.5 43.7 35.4 | 209 |
| 85 | 21.29, 1.62 | 26.48, 4.79 | 16.56, 3.85 | 41.5 46.0 37.4 | 395 |
| 90 | 23.92, 1.73 | 28.58, 5.12 | 15.90, 2.72 | 43.7 47.3 36.3 | 374 |
| 95 | 27.45, 4.05 | 36.13, 20.90 | 19.92, 8.83 | 46.5 54.8 42.8 | 1205 |
| 100 | 26.37, 7.53 | 6.28, 17.45 | 5.08, 11.17 | 46.5 47.0 38.5 | 2136 |
| 105 | 30.27, 14.64 | 14.61, 6.98 | 7.28, 2.48 | 50.8 37.3 22.7 | 1160 |
| 110 | 25.22, 12.29 | 20.91, 6.81 | 9.93, 1.25 | 47.6 42.6 27.1 | 979 |
| 115 | 16.53, 35.68 | 19.91, 19.91 | 11.65, 1.39 | 58.5 49.7 30.1 | 2702 |
| 120 | 3.64, 9.44 | 18.63, 9.90 | 12.98, 1.39 | 35.9 42.5 32.2 | 1559 |
| 125 | 11.17, 7.13 | 29.84, 24.93 | 14.78, 3.02 | 34.2 54.6 35.1 | 1852 |
| 130 | 8.82, 4.58 | -5.29, 32.17 | 13.01, 4.60 | 28.2 63.9 33.8 | 3120 |
| 135 | 12.43, 2.08 | -1.00, 9.73 | 15.33, 3.22 | 31.6 44.0 35.8 | 1710 |
| 140 | 14.63, 2.33 | 5.57, 12.13 | 18.88, 8.84 | 34.7 40.0 42.0 | 1916 |
| 145 | 15.30, 2.04 | -1.41, 10.67 | 8.77, 10.70 | 35.4 46.2 37.6 | 2622 |
| 150 | 16.94, 1.40 | 1.15, 3.86 | 13.29, 8.34 | 37.2 21.9 37.3 | 1549 |
| 155 | 18.99, 1.62 | 4.76, 2.50 | 3.84, 15.56 | 39.4 17.2 46.0 | 2084 |
| 160 | 21.35, 3.23 | 7.49, 2.97 | 4.37, 5.87 | 41.8 23.8 26.5 | 1405 |
| 165 | 21.55, 6.26 | 7.29, 3.46 | 5.99, 6.37 | 42.8 24.1 28.4 | 1704 |
| 170 | 19.59, 7.62 | 7.96, 2.52 | 3.69, 4.03 | 41.9 24.1 20.3 | 1588 |
| 175 | 16.88, 5.73 | 9.08, 2.25 | 5.73, 2.15 | 38.6 26.1 18.8 | 1099 |
| 180 | 20.66, 4.78 | 10.73, 2.16 | 7.04, 1.96 | 41.6 28.9 21.6 | 917 |
| 185 | 22.02, 10.11 | 12.53, 3.08 | 7.74, 1.96 | 44.8 32.2 23.1 | 1420 |
| 190 | 13.81, 8.31 | 13.56, 7.41 | 8.00, 1.99 | 37.7 36.7 23.7 | 1907 |
| 195 | 17.26, 4.42 | 7.52, 5.70 | 8.52, 1.37 | 38.4 28.4 24.4 | 1422 |
| 200 | 18.07, 5.47 | 9.75, 3.32 | 9.50, 1.32 | 39.6 28.2 26.3 | 1152 |
| 205 | 19.93, 4.69 | 11.69, 4.64 | 10.48, 1.75 | 41.0 32.2 28.3 | 1252 |
| 210 | 19.36, 4.67 | 9.29, 4.10 | 10.73, 1.94 | 40.5 28.3 28.8 | 1301 |
| 215 | 21.87, 3.52 | 11.16, 2.54 | 10.84, 2.57 | 42.3 29.8 29.3 | 1027 |
| 220 | 24.70, 4.09 | 12.75, 2.67 | 11.64, 1.68 | 44.6 32.3 30.2 | 946 |
| 225 | 26.97, 6.68 | 14.84, 3.26 | 13.46, 2.02 | 46.7 35.3 33.0 | 1257 |
| 230 | 28.15, 6.42 | 15.50, 5.57 | 15.48, 3.57 | 47.3 37.2 36.1 | 1684 |
| 235 | 33.67, 9.63 | 16.74, 5.74 | 16.14, 8.18 | 50.9 38.5 39.5 | 2462 |
| 240 | 30.13, 17.67 | 16.87, 10.16 | 12.40, 7.04 | 51.8 41.5 35.3 | 3722 |
| 245 | 32.36, 12.44 | 15.15, 8.34 | 16.05, 7.56 | 51.0 38.9 39.0 | 3109 |
| 250 | 43.47, 17.90 | 18.56, 10.82 | 17.83, 15.14 | 56.2 43.1 45.7 | 4406 |
| 255 | 52.69, 39.88 | 17.81, 13.39 | 7.79, 20.49 | 62.6 44.4 49.7 | 7200 |
| 260 | 26.10, 75.35 | 20.73, 22.46 | -3.23, 13.61 | 69.5 51.4 52.7 | 11251 |
| 265 | -22.63, 47.59 | -0.21, 27.61 | -0.04, 5.29 | 74.8 58.9 32.0 | 12764 |
| 270 | -10.74, 20.28 | 0.42, 14.52 | 3.76, 3.32 | 65.8 47.9 17.9 | 8541 |
| 275 | -1.00, 15.65 | -0.79, 13.89 | 6.50, 3.82 | 51.0 48.9 23.4 | 7279 |
| 280 | 5.67, 13.65 | 0.17, 8.89 | 6.01, 4.72 | 42.3 39.8 24.6 | 6012 |
| 285 | 15.12, 15.27 | 2.40, 5.90 | 7.25, 3.23 | 44.9 27.5 23.7 | 4513 |
| 290 | 22.11, 30.41 | 6.65, 5.02 | 9.07, 3.48 | 55.9 26.1 27.2 | 5185 |
| 295 | 0.32, 47.87 | 11.11, 7.09 | 10.71, 4.03 | 66.5 34.1 30.3 | 8031 |
| 300 | -14.81, 29.06 | 13.81, 13.57 | 13.41, 5.63 | 69.8 42.8 35.0 | 9159 |
| 305 | -8.46, 17.08 | 9.74, 25.12 | 14.72, 11.33 | 62.7 53.1 41.2 | 10260 |
| 310 | -3.14, 20.28 | -7.31, 21.81 | 9.62, 15.59 | 57.0 62.2 44.2 | 12230 |
| 315 | -6.23, 17.73 | -8.26, 10.49 | 4.68, 12.07 | 59.6 63.6 40.3 | 11687 |
| 320 | -3.47, 18.61 | -4.62, 6.37 | 7.19, 9.90 | 56.4 55.3 36.0 | 9965 |
| 325 | -3.71, 21.93 | -1.84, 5.77 | 10.06, 13.60 | 58.5 41.7 41.8 | 10130 |
| 330 | -16.76, 23.81 | -1.18, 6.48 | 5.16, 22.47 | 71.7 39.5 52.4 | 13480 |
| 335 | -18.25, 10.38 | -1.60, 5.59 | -8.28, 15.94 | 80.7 40.2 62.3 | 14000 |
| 340 | -13.48, 5.68 | -1.66, 5.54 | -5.83, 7.30 | 82.3 40.5 59.2 | 12009 |
| 345 | -10.89, 4.14 | -1.64, 3.67 | -2.28, 5.05 | 82.3 39.4 43.8 | 10142 |
| 350 | -8.75, 2.57 | -0.29, 3.39 | 0.43, 5.47 | 84.3 27.6 30.7 | 8704 |
| 355 | -6.83, 1.81 | -0.69, 3.41 | 0.59, 7.11 | 84.3 31.0 34.8 | 8760 |
| 360 | -5.35, 1.38 | -0.53, 2.40 | -1.38, 8.40 | 83.4 27.5 43.1 | 8707 |
| 365 | -4.13, 1.08 | 0.18, 1.54 | -3.61, 5.10 | 81.9 15.6 51.9 | 7793 |
| 370 | -3.11, 0.89 | 1.20, 1.24 | -1.89, 2.83 | 78.9 5.9 43.4 | 6074 |
| 375 | -2.24, 0.79 | 2.10, 1.54 | -0.16, 2.55 | 73.2 8.0 23.8 | 5010 |
| 380 | -1.59, 0.77 | 2.02, 2.30 | 0.27, 3.22 | 64.7 12.0 23.0 | 5144 |
| 385 | -1.04, 0.62 | 1.82, 1.71 | 0.49, 2.57 | 58.4 8.7 18.4 | 4314 |
| 390 | -0.48, 0.50 | 2.60, 1.69 | 1.80, 2.93 | 44.1 9.7 15.7 | 3546 |
| 395 | 0.03, 0.43 | 2.66, 2.84 | 1.65, 5.30 | 19.7 15.0 26.6 | 4355 |
| 400 | 0.48, 0.38 | 0.97, 2.49 | -1.85, 4.66 | 4.4 15.3 41.0 | 5083 |
| 405 | 0.88, 0.34 | 1.13, 1.17 | -1.73, 2.12 | 0.9 5.6 44.9 | 3677 |
| 410 | 1.24, 0.31 | 1.70, 0.65 | -0.80, 1.13 | 0.7 3.0 37.5 | 2448 |
| 415 | 1.57, 0.28 | 2.15, 0.43 | -0.07, 0.72 | 1.5 4.0 20.3 | 1547 |
| 420 | 1.87, 0.25 | 2.50, 0.32 | 0.47, 0.52 | 2.6 5.3 5.2 | 940 |
| 425 | 2.15, 0.23 | 2.79, 0.26 | 0.90, 0.40 | 3.7 6.4 1.1 | 647 |
| 430 | 2.40, 0.21 | 3.03, 0.22 | 1.24, 0.32 | 4.7 7.4 0.8 | 496 |
| 435 | 2.64, 0.20 | 3.24, 0.18 | 1.53, 0.27 | 5.7 8.2 1.4 | 403 |
| 440 | 2.86, 0.18 | 3.42, 0.16 | 1.78, 0.23 | 6.6 8.9 2.2 | 340 |
| 445 | 3.06, 0.17 | 3.58, 0.14 | 1.99, 0.20 | 7.5 9.5 3.0 | 294 |
| 450 | 3.25, 0.16 | 3.73, 0.13 | 2.19, 0.18 | 8.2 10.1 3.8 | 259 |
| 455 | 3.43, 0.15 | 3.86, 0.12 | 2.36, 0.16 | 8.9 10.6 4.5 | 232 |
| 460 | 3.60, 0.14 | 3.99, 0.11 | 2.51, 0.14 | 9.6 11.1 5.1 | 209 |
| 465 | 3.75, 0.13 | 4.10, 0.10 | 2.65, 0.13 | 10.2 11.5 5.7 | 190 |
| 470 | 3.90, 0.12 | 4.21, 0.09 | 2.77, 0.12 | 10.7 11.9 6.3 | 175 |
| 475 | 4.04, 0.12 | 4.30, 0.08 | 2.89, 0.11 | 11.3 12.2 6.7 | 161 |
| 480 | 4.17, 0.11 | 4.39, 0.08 | 3.00, 0.10 | 11.7 12.5 7.2 | 149 |
| 485 | 4.29, 0.10 | 4.48, 0.07 | 3.10, 0.09 | 12.2 12.8 7.6 | 139 |

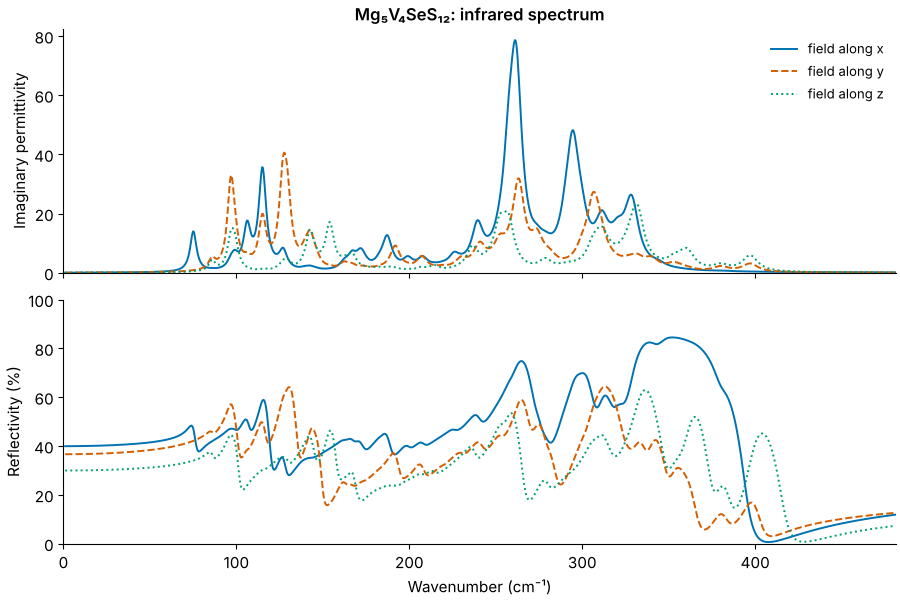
The imaginary permittivity (top) and the reflectivity at normal incidence (bottom) of polymorph S721 of Mg5V4SeS12, for light polarised along each Cartesian axis. Each line has an assumed width of 3 cm⁻¹ plus 2% of its frequency.

Without damping, the widest bands of negative permittivity are 344–379 cm⁻¹ along x; 264–270 cm⁻¹ along y; 397–416 cm⁻¹ along z. A weak mode's break can end a band here, so a whole reflection band can be much wider. The widest bands were found on a grid that stops at some weak modes' narrow breaks and steps over others; with no break under 0.5 cm⁻¹ ending one, the widest is 310–324 cm⁻¹ along y; only bands with an end that moves by over 3% are named, and only for this ordering.

## Error bars

The whole strength is 11249 ± 6 km/mol per formula unit. Worked out again, it changes by 5.7 with the field's response from the other k-mesh.

The error bars are numerical, and rounded up. They leave out the functional's own error, which is usually the larger, and all effects of temperature.

## Limits

Widths are assumed. Overtones, combinations, free carriers and the shifts that a powder's grains cause are left out.



Further known sources of error: a numerical error that none of the above covers; the mesh of k-points or wave vectors.
